# Valence photoemission: TlPd2Cl5, polymorph S1

The nominal charges in TlPd2Cl5 are Tl +1, Pd +2 and Cl -1.

An X-ray ejects a valence electron from close to a nucleus, where its orbital is much as in the free atom. So the spectrum is the density of filled states, with each element's s, p, d and f parts weighted by that atomic shell's cross-section: I(E) = Σ (σ/s) × D(E), with s the share that is explained below. The weights fall at different rates as the photons harden, so two photon energies tell the orbitals apart.

The states are from r²SCAN, at a cutoff of 500 eV, on the structure that r²SCAN+rVV10 relaxed, and are repeated in LAK, a meta-GGA of another design, for an error bar. Their energies are Kohn–Sham levels, which put localised bands at too small a binding energy. Spin–orbit splitting, satellites, lifetimes and the angle of emission are left out. Spectra are broadened to 0.6 eV at half height.

A cross-section is for a whole electron, while D(E) counts only the part of each state that lies inside the atoms' spheres. So each cross-section is divided by the share of the free atom's orbital that lies inside the same sphere. That is rough where the share is small, as for a cation's empty outer shells.

Nothing bound by more than 34 eV is shown.

Polymorph S1 has the space group P-1 and 16 atoms in its cell.

For reference, PdCl2 and Tl2PdCl4 are relaxed in the same way and put through the same calculation. They made up the lowest mixture of competing phases at 0 K in the learned potential of the structure search. DFT may favour another mixture, so a sample that split could hold other phases, with other spectra.

The cross-sections are calculated for free atoms in their ground configurations, in the Hartree–Fock–Slater model, without relativity. For each electron of a shell l they are σ = (4π²αω/3)[l R(l − 1)² + (l + 1) R(l + 1)²]/(2l + 1), with R the radial dipole integral to the continuum. Each orbital is given the cross-section of the element's outermost shell of that kind. Where the filled s or p shell beneath is in the valence too, states within 6 eV of that deep band's peak are given the deep shell's cross-section instead. A d or f part with no such shell in the valence is mostly the neighbours' tails, and gets no weight.

| Shell | Level in the free atom (eV) | Barns per electron at 1.5 keV | Barns per electron at 6 keV | Radius set for the sphere (Å) | Share inside it |
| --- | --- | --- | --- | --- | --- |
| Cl 3s | -24.7 | 1230 | 44.4 | 1.1 | 0.851 |
| Cl 3p | -12.3 | 378 | 3.89 | 1.1 | 0.719 |
| Pd 5s | -5.5 | 189 | 12.7 | 1.39 | 0.24 |
| Pd 5p | -3.1 | 56.7 | 2.26 | 1.39 | 0.0542 |
| Pd 4d | -8.0 | 1670 | 18.5 | 1.39 | 0.926 |
| Tl 6s | -10.0 | 470 | 36.6 | 1.45 | 0.576 |
| Tl 6p | -4.6 | 237 | 17.1 | 1.45 | 0.273 |
| Tl 5d | -24.0 | 3410 | 132 | 1.45 | 0.985 |

## TlPd2Cl5, polymorph S1

In r²SCAN, on a 4×4×3 mesh, the highest filled level is at 2.1959 eV. The settings and the last cycles are below, and then, as a sample of VASP's projections, those of the highest filled band at the first k-point. The atoms are 10 Cl, 4 Pd, 2 Tl, in that order.

```
ENCUT = 500
ISMEAR = 0
SIGMA = 0.03
METAGGA = R2SCAN
LORBIT = 1
RWIGS = 1.1 1.39 1.45

       N       E                     dE             d eps       ncg     rms          rms(c)
DAV:   7    -0.265229702141E+03   -0.26477E-04   -0.28347E-04  7624   0.120E-01    0.336E-02
DAV:   8    -0.265229706120E+03   -0.39787E-05   -0.20681E-05  3488   0.564E-02
   1 F= -.26522971E+03 E0= -.26522971E+03  d E =-.120002E-10

band    86 # energy    2.01857848 # occ.  2.00000000
ion      s     py     pz     px    dxy    dyz    dz2    dxz  x2-y2  fy3x2   fxyz   fyz2    fz3   fxz2   fzx2    fx3    tot
    1  0.001  0.011  0.027  0.025  0.000  0.000  0.000  0.000  0.000  0.000  0.000  0.000  0.000  0.000  0.000  0.000  0.064
    2  0.001  0.001  0.001  0.005  0.000  0.000  0.000  0.000  0.000  0.000  0.000  0.000  0.000  0.000  0.000  0.000  0.009
    3  0.000  0.004  0.001  0.000  0.000  0.000  0.000  0.000  0.000  0.000  0.000  0.000  0.000  0.000  0.000  0.000  0.005
    4  0.000  0.006  0.002  0.007  0.000  0.000  0.000  0.000  0.000  0.000  0.000  0.000  0.000  0.000  0.000  0.000  0.016
    5  0.001  0.011  0.027  0.025  0.000  0.000  0.000  0.000  0.000  0.000  0.000  0.000  0.000  0.000  0.000  0.000  0.064
    6  0.000  0.006  0.002  0.007  0.000  0.000  0.000  0.000  0.000  0.000  0.000  0.000  0.000  0.000  0.000  0.000  0.016
    7  0.000  0.004  0.003  0.001  0.000  0.000  0.000  0.000  0.000  0.000  0.000  0.000  0.000  0.000  0.000  0.000  0.008
    8  0.000  0.004  0.003  0.001  0.000  0.000  0.000  0.000  0.000  0.000  0.000  0.000  0.000  0.000  0.000  0.000  0.008
    9  0.001  0.001  0.001  0.005  0.000  0.000  0.000  0.000  0.000  0.000  0.000  0.000  0.000  0.000  0.000  0.000  0.009
   10  0.000  0.004  0.001  0.000  0.000  0.000  0.000  0.000  0.000  0.000  0.000  0.000  0.000  0.000  0.000  0.000  0.005
   11  0.009  0.000  0.000  0.000  0.012  0.008  0.017  0.191  0.037  0.000  0.000  0.000  0.000  0.000  0.000  0.000  0.275
   12  0.009  0.000  0.000  0.000  0.012  0.008  0.017  0.191  0.037  0.000  0.000  0.000  0.000  0.000  0.000  0.000  0.275
   13  0.001  0.000  0.000  0.000  0.029  0.003  0.000  0.002  0.001  0.000  0.000  0.000  0.000  0.000  0.000  0.000  0.038
   14  0.001  0.000  0.000  0.000  0.029  0.003  0.000  0.002  0.001  0.000  0.000  0.000  0.000  0.000  0.000  0.000  0.038
   15  0.009  0.000  0.000  0.001  0.000  0.000  0.000  0.000  0.000  0.000  0.000  0.000  0.000  0.000  0.000  0.000  0.010
   16  0.009  0.000  0.000  0.001  0.000  0.000  0.000  0.000  0.000  0.000  0.000  0.000  0.000  0.000  0.000  0.000  0.010
tot    0.042  0.052  0.069  0.079  0.084  0.022  0.035  0.388  0.077  0.000  0.000  0.000  0.000  0.000  0.000  0.000  0.850
```

In LAK, on a 4×4×3 mesh, the highest filled level is at 2.2463 eV. The settings and the last cycles are below, and then, as a sample of VASP's projections, those of the highest filled band at the first k-point. The atoms are 10 Cl, 4 Pd, 2 Tl, in that order.

```
ENCUT = 500
ISMEAR = 0
SIGMA = 0.03
METAGGA = LAK
LORBIT = 1
RWIGS = 1.1 1.39 1.45

       N       E                     dE             d eps       ncg     rms          rms(c)
DAV:   8     0.206854303850E+03    0.26763E-04   -0.70444E-05  5336   0.761E-02    0.232E-02
DAV:   9     0.206854302641E+03   -0.12095E-05   -0.24301E-05  3320   0.457E-02
   1 F= 0.20685430E+03 E0= 0.20685430E+03  d E =-.108063E-20

band    86 # energy    2.07169406 # occ.  2.00000000
ion      s     py     pz     px    dxy    dyz    dz2    dxz  x2-y2  fy3x2   fxyz   fyz2    fz3   fxz2   fzx2    fx3    tot
    1  0.001  0.009  0.023  0.024  0.000  0.000  0.000  0.000  0.000  0.000  0.000  0.000  0.000  0.000  0.000  0.000  0.057
    2  0.001  0.001  0.001  0.006  0.000  0.000  0.000  0.000  0.000  0.000  0.000  0.000  0.000  0.000  0.000  0.000  0.009
    3  0.000  0.003  0.002  0.000  0.000  0.000  0.000  0.000  0.000  0.000  0.000  0.000  0.000  0.000  0.000  0.000  0.006
    4  0.000  0.007  0.002  0.006  0.000  0.000  0.000  0.000  0.000  0.000  0.000  0.000  0.000  0.000  0.000  0.000  0.014
    5  0.001  0.009  0.023  0.024  0.000  0.000  0.000  0.000  0.000  0.000  0.000  0.000  0.000  0.000  0.000  0.000  0.057
    6  0.000  0.007  0.002  0.006  0.000  0.000  0.000  0.000  0.000  0.000  0.000  0.000  0.000  0.000  0.000  0.000  0.014
    7  0.000  0.004  0.003  0.000  0.000  0.000  0.000  0.000  0.000  0.000  0.000  0.000  0.000  0.000  0.000  0.000  0.008
    8  0.000  0.004  0.003  0.000  0.000  0.000  0.000  0.000  0.000  0.000  0.000  0.000  0.000  0.000  0.000  0.000  0.008
    9  0.001  0.001  0.001  0.006  0.000  0.000  0.000  0.000  0.000  0.000  0.000  0.000  0.000  0.000  0.000  0.000  0.009
   10  0.000  0.003  0.002  0.000  0.000  0.000  0.000  0.000  0.000  0.000  0.000  0.000  0.000  0.000  0.000  0.000  0.006
   11  0.010  0.000  0.000  0.000  0.010  0.007  0.020  0.204  0.041  0.000  0.000  0.000  0.000  0.000  0.000  0.000  0.293
   12  0.010  0.000  0.000  0.000  0.010  0.007  0.020  0.204  0.041  0.000  0.000  0.000  0.000  0.000  0.000  0.000  0.293
   13  0.001  0.000  0.000  0.000  0.023  0.002  0.001  0.002  0.001  0.000  0.000  0.000  0.000  0.000  0.000  0.000  0.031
   14  0.001  0.000  0.000  0.000  0.023  0.002  0.001  0.002  0.001  0.000  0.000  0.000  0.000  0.000  0.000  0.000  0.031
   15  0.007  0.000  0.000  0.001  0.000  0.000  0.000  0.000  0.000  0.000  0.000  0.000  0.000  0.000  0.000  0.000  0.008
   16  0.007  0.000  0.000  0.001  0.000  0.000  0.000  0.000  0.000  0.000  0.000  0.000  0.000  0.000  0.000  0.000  0.008
tot    0.041  0.049  0.061  0.074  0.068  0.019  0.042  0.413  0.085  0.000  0.000  0.000  0.000  0.000  0.000  0.000  0.854
```

The filled states of r²SCAN, per eV and atom, summed from VASP's projections with a Gaussian of standard deviation 0.15 eV, and the two spectra in barns per eV and atom, are below. Rows with next to no filled states are left out.

| Binding energy (eV) | Cl s | Cl p | Cl d | Pd s | Pd p | Pd d | Pd f | Tl s | Tl p | Tl d | At 1.5 keV | At 6 keV |
| --- | --- | --- | --- | --- | --- | --- | --- | --- | --- | --- | --- | --- |
| -0.4 | 0.000 | 0.001 | 0.000 | 0.000 | 0.000 | 0.002 | 0.000 | 0.000 | 0.000 | 0.000 | 48.3 | 0.624 |
| -0.2 | 0.000 | 0.013 | 0.000 | 0.002 | 0.000 | 0.040 | 0.000 | 0.001 | 0.000 | 0.000 | 177 | 2.31 |
| 0.0 | 0.001 | 0.061 | 0.001 | 0.009 | 0.000 | 0.190 | 0.000 | 0.005 | 0.000 | 0.000 | 438 | 5.78 |
| 0.2 | 0.001 | 0.138 | 0.001 | 0.015 | 0.001 | 0.354 | 0.000 | 0.018 | 0.001 | 0.000 | 827 | 10.9 |
| 0.4 | 0.001 | 0.275 | 0.002 | 0.021 | 0.002 | 0.625 | 0.001 | 0.034 | 0.002 | 0.001 | 1290 | 16.7 |
| 0.6 | 0.002 | 0.388 | 0.004 | 0.017 | 0.005 | 0.871 | 0.002 | 0.029 | 0.003 | 0.001 | 1690 | 21.2 |
| 0.8 | 0.002 | 0.438 | 0.006 | 0.012 | 0.006 | 0.997 | 0.002 | 0.021 | 0.004 | 0.002 | 1880 | 22.9 |
| 1.0 | 0.002 | 0.369 | 0.006 | 0.011 | 0.006 | 0.899 | 0.002 | 0.015 | 0.005 | 0.001 | 1790 | 21.6 |
| 1.2 | 0.002 | 0.312 | 0.006 | 0.009 | 0.006 | 0.759 | 0.003 | 0.012 | 0.004 | 0.001 | 1530 | 18.5 |
| 1.4 | 0.002 | 0.283 | 0.005 | 0.006 | 0.005 | 0.570 | 0.003 | 0.013 | 0.003 | 0.001 | 1200 | 14.7 |
| 1.6 | 0.002 | 0.291 | 0.003 | 0.004 | 0.006 | 0.318 | 0.003 | 0.019 | 0.002 | 0.001 | 900 | 11.6 |
| 1.8 | 0.002 | 0.374 | 0.003 | 0.003 | 0.010 | 0.245 | 0.005 | 0.026 | 0.002 | 0.001 | 748 | 10.3 |
| 2.0 | 0.002 | 0.394 | 0.003 | 0.003 | 0.010 | 0.247 | 0.005 | 0.035 | 0.002 | 0.001 | 732 | 10.4 |
| 2.2 | 0.003 | 0.422 | 0.003 | 0.003 | 0.012 | 0.276 | 0.005 | 0.039 | 0.002 | 0.002 | 774 | 11.1 |
| 2.4 | 0.003 | 0.483 | 0.004 | 0.003 | 0.015 | 0.301 | 0.006 | 0.030 | 0.002 | 0.002 | 806 | 11.3 |
| 2.6 | 0.003 | 0.476 | 0.003 | 0.003 | 0.015 | 0.285 | 0.005 | 0.021 | 0.003 | 0.002 | 784 | 10.7 |
| 2.8 | 0.004 | 0.439 | 0.003 | 0.002 | 0.014 | 0.250 | 0.004 | 0.015 | 0.004 | 0.002 | 706 | 9.53 |
| 3.0 | 0.004 | 0.378 | 0.003 | 0.002 | 0.014 | 0.195 | 0.004 | 0.011 | 0.004 | 0.001 | 604 | 8.26 |
| 3.2 | 0.004 | 0.308 | 0.002 | 0.002 | 0.014 | 0.154 | 0.003 | 0.014 | 0.003 | 0.001 | 527 | 7.56 |
| 3.4 | 0.006 | 0.288 | 0.003 | 0.003 | 0.016 | 0.154 | 0.003 | 0.024 | 0.002 | 0.001 | 510 | 7.8 |
| 3.6 | 0.007 | 0.331 | 0.003 | 0.005 | 0.019 | 0.166 | 0.003 | 0.029 | 0.001 | 0.001 | 545 | 8.66 |
| 3.8 | 0.008 | 0.411 | 0.003 | 0.005 | 0.026 | 0.181 | 0.003 | 0.032 | 0.001 | 0.001 | 588 | 9.63 |
| 4.0 | 0.008 | 0.441 | 0.003 | 0.005 | 0.030 | 0.172 | 0.003 | 0.042 | 0.001 | 0.001 | 592 | 10.1 |
| 4.2 | 0.007 | 0.402 | 0.002 | 0.006 | 0.028 | 0.142 | 0.003 | 0.050 | 0.001 | 0.001 | 548 | 9.82 |
| 4.4 | 0.006 | 0.303 | 0.002 | 0.008 | 0.018 | 0.120 | 0.002 | 0.043 | 0.001 | 0.001 | 503 | 9.09 |
| 4.6 | 0.007 | 0.281 | 0.002 | 0.011 | 0.012 | 0.145 | 0.001 | 0.033 | 0.001 | 0.001 | 515 | 8.94 |
| 4.8 | 0.010 | 0.326 | 0.003 | 0.016 | 0.009 | 0.197 | 0.001 | 0.032 | 0.001 | 0.001 | 578 | 9.61 |
| 5.0 | 0.010 | 0.355 | 0.003 | 0.018 | 0.008 | 0.228 | 0.001 | 0.037 | 0.001 | 0.001 | 637 | 10.4 |
| 5.2 | 0.008 | 0.345 | 0.003 | 0.020 | 0.007 | 0.228 | 0.001 | 0.039 | 0.001 | 0.001 | 663 | 10.8 |
| 5.4 | 0.006 | 0.346 | 0.004 | 0.028 | 0.006 | 0.235 | 0.001 | 0.033 | 0.001 | 0.001 | 660 | 10.7 |
| 5.6 | 0.005 | 0.364 | 0.004 | 0.040 | 0.006 | 0.243 | 0.001 | 0.026 | 0.001 | 0.001 | 591 | 9.58 |
| 5.8 | 0.002 | 0.243 | 0.003 | 0.033 | 0.003 | 0.149 | 0.000 | 0.017 | 0.000 | 0.001 | 413 | 6.78 |
| 6.0 | 0.001 | 0.067 | 0.001 | 0.011 | 0.001 | 0.035 | 0.000 | 0.004 | 0.000 | 0.000 | 198 | 3.33 |
| 6.2 | 0.000 | 0.006 | 0.000 | 0.001 | 0.000 | 0.003 | 0.000 | 0.000 | 0.000 | 0.000 | 61.1 | 1.05 |
| 9.6 | 0.000 | 0.000 | 0.000 | 0.000 | 0.000 | 0.000 | 0.000 | 0.000 | 0.000 | 0.039 | 1390 | 53.8 |
| 9.8 | 0.001 | 0.001 | 0.000 | 0.000 | 0.000 | 0.000 | 0.000 | 0.000 | 0.000 | 0.823 | 4030 | 156 |
| 10.0 | 0.003 | 0.002 | 0.000 | 0.000 | 0.000 | 0.000 | 0.000 | 0.000 | 0.000 | 2.998 | 6320 | 245 |
| 10.2 | 0.002 | 0.001 | 0.000 | 0.000 | 0.000 | 0.000 | 0.000 | 0.000 | 0.000 | 1.878 | 5370 | 208 |
| 10.4 | 0.000 | 0.000 | 0.000 | 0.000 | 0.000 | 0.000 | 0.000 | 0.000 | 0.000 | 0.203 | 2470 | 95.6 |
| 10.6 | 0.000 | 0.000 | 0.000 | 0.000 | 0.000 | 0.000 | 0.000 | 0.000 | 0.000 | 0.004 | 614 | 23.8 |
| 14.2 | 0.009 | 0.000 | 0.000 | 0.000 | 0.000 | 0.000 | 0.000 | 0.000 | 0.000 | 0.000 | 121 | 4.31 |
| 14.4 | 0.163 | 0.001 | 0.000 | 0.001 | 0.002 | 0.003 | 0.000 | 0.000 | 0.000 | 0.000 | 368 | 13.1 |
| 14.6 | 0.571 | 0.002 | 0.000 | 0.003 | 0.006 | 0.010 | 0.001 | 0.000 | 0.000 | 0.001 | 669 | 23.8 |
| 14.8 | 0.671 | 0.001 | 0.000 | 0.003 | 0.007 | 0.012 | 0.002 | 0.000 | 0.000 | 0.001 | 761 | 27.1 |
| 15.0 | 0.377 | 0.001 | 0.000 | 0.002 | 0.004 | 0.007 | 0.001 | 0.000 | 0.000 | 0.001 | 586 | 20.9 |
| 15.2 | 0.096 | 0.000 | 0.000 | 0.000 | 0.001 | 0.002 | 0.000 | 0.000 | 0.000 | 0.000 | 454 | 16.1 |
| 15.4 | 0.338 | 0.001 | 0.000 | 0.001 | 0.006 | 0.009 | 0.002 | 0.000 | 0.000 | 0.000 | 617 | 21.8 |
| 15.6 | 0.756 | 0.002 | 0.000 | 0.004 | 0.014 | 0.019 | 0.003 | 0.000 | 0.000 | 0.000 | 882 | 31.3 |
| 15.8 | 0.690 | 0.002 | 0.000 | 0.009 | 0.011 | 0.016 | 0.003 | 0.000 | 0.000 | 0.000 | 930 | 33.1 |
| 16.0 | 0.510 | 0.002 | 0.000 | 0.013 | 0.006 | 0.011 | 0.001 | 0.000 | 0.000 | 0.000 | 745 | 26.6 |
| 16.2 | 0.305 | 0.002 | 0.000 | 0.011 | 0.002 | 0.006 | 0.000 | 0.000 | 0.000 | 0.000 | 472 | 16.9 |
| 16.4 | 0.098 | 0.001 | 0.000 | 0.004 | 0.000 | 0.002 | 0.000 | 0.000 | 0.000 | 0.000 | 226 | 8.11 |
| 16.6 | 0.010 | 0.000 | 0.000 | 0.000 | 0.000 | 0.000 | 0.000 | 0.000 | 0.000 | 0.000 | 73.8 | 2.66 |

The peaks at 1.5 keV are below. A peak's place in LAK is the energy that has the same share of the electrons above it.

| Phase | Binding energy (eV) | In LAK (eV) | Height (b/eV per atom) | Made of |
| --- | --- | --- | --- | --- |
| S1 | 0.8 ± <0.1 | 0.8 | 1880 | Pd d 87%, Cl p 11% |
| S1 | 5.3 ± 0.1 | 5.2 | 665 | Pd d 62%, Cl p 27% |
| S1 | 10.0 ± <0.1 | 10.0 | 6320 | Tl d 100% |
| S1 | 14.8 ± 0.2 | 15.0 | 761 | Cl s 96% |
| S1 | 15.7 ± 0.2 | 15.9 | 942 | Cl s 95% |

## PdCl2, a competing phase

In r²SCAN, on a 7×5×5 mesh, the highest filled level is at 2.9406 eV. The settings and the last cycles are below, and then, as a sample of VASP's projections, those of the highest filled band at the first k-point. The atoms are 4 Cl, 2 Pd, in that order.

```
ENCUT = 500
ISMEAR = 0
SIGMA = 0.03
METAGGA = R2SCAN
LORBIT = 1
RWIGS = 1.1 1.39

       N       E                     dE             d eps       ncg     rms          rms(c)
DAV:   6    -0.710571774712E+02    0.11646E-04   -0.10334E-04  6032   0.151E-01    0.275E-02
DAV:   7    -0.710571741418E+02    0.33293E-05   -0.11545E-05  3120   0.647E-02
   1 F= -.71057174E+02 E0= -.71057174E+02  d E =-.105339E-52

band    32 # energy    2.67984243 # occ.  2.00000000
ion      s     py     pz     px    dxy    dyz    dz2    dxz  x2-y2  fy3x2   fxyz   fyz2    fz3   fxz2   fzx2    fx3    tot
    1  0.000  0.061  0.004  0.000  0.001  0.000  0.000  0.000  0.000  0.000  0.000  0.000  0.000  0.000  0.000  0.000  0.066
    2  0.000  0.061  0.004  0.000  0.001  0.000  0.000  0.000  0.000  0.000  0.000  0.000  0.000  0.000  0.000  0.000  0.066
    3  0.000  0.061  0.004  0.000  0.001  0.000  0.000  0.000  0.000  0.000  0.000  0.000  0.000  0.000  0.000  0.000  0.066
    4  0.000  0.061  0.004  0.000  0.001  0.000  0.000  0.000  0.000  0.000  0.000  0.000  0.000  0.000  0.000  0.000  0.066
    5  0.008  0.000  0.000  0.000  0.001  0.000  0.095  0.004  0.174  0.000  0.000  0.000  0.000  0.000  0.000  0.000  0.283
    6  0.008  0.000  0.000  0.000  0.001  0.000  0.095  0.004  0.174  0.000  0.000  0.000  0.000  0.000  0.000  0.000  0.283
tot    0.017  0.244  0.017  0.001  0.005  0.001  0.191  0.007  0.349  0.000  0.000  0.000  0.000  0.000  0.000  0.000  0.831
```

In LAK, on a 7×5×5 mesh, the highest filled level is at 2.9441 eV. The settings and the last cycles are below, and then, as a sample of VASP's projections, those of the highest filled band at the first k-point. The atoms are 4 Cl, 2 Pd, in that order.

```
ENCUT = 500
ISMEAR = 0
SIGMA = 0.03
METAGGA = LAK
LORBIT = 1
RWIGS = 1.1 1.39

       N       E                     dE             d eps       ncg     rms          rms(c)
DAV:   7     0.497274647428E+02   -0.26268E-04   -0.69587E-05  5431   0.686E-02    0.178E-02
DAV:   8     0.497274590756E+02   -0.56672E-05   -0.11697E-05  3536   0.425E-02
   1 F= 0.49727459E+02 E0= 0.49727459E+02  d E =-.269904E-14

band    32 # energy    2.68820590 # occ.  2.00000000
ion      s     py     pz     px    dxy    dyz    dz2    dxz  x2-y2  fy3x2   fxyz   fyz2    fz3   fxz2   fzx2    fx3    tot
    1  0.000  0.060  0.003  0.000  0.001  0.000  0.000  0.000  0.000  0.000  0.000  0.000  0.000  0.000  0.000  0.000  0.064
    2  0.000  0.060  0.003  0.000  0.001  0.000  0.000  0.000  0.000  0.000  0.000  0.000  0.000  0.000  0.000  0.000  0.064
    3  0.000  0.060  0.003  0.000  0.001  0.000  0.000  0.000  0.000  0.000  0.000  0.000  0.000  0.000  0.000  0.000  0.064
    4  0.000  0.060  0.003  0.000  0.001  0.000  0.000  0.000  0.000  0.000  0.000  0.000  0.000  0.000  0.000  0.000  0.064
    5  0.010  0.000  0.000  0.000  0.004  0.001  0.092  0.002  0.179  0.000  0.000  0.000  0.000  0.000  0.000  0.000  0.288
    6  0.010  0.000  0.000  0.000  0.004  0.001  0.092  0.002  0.179  0.000  0.000  0.000  0.000  0.000  0.000  0.000  0.288
tot    0.020  0.239  0.012  0.001  0.012  0.002  0.183  0.005  0.358  0.000  0.000  0.000  0.000  0.000  0.000  0.000  0.832
```

The filled states of r²SCAN, per eV and atom, summed from VASP's projections with a Gaussian of standard deviation 0.15 eV, and the two spectra in barns per eV and atom, are below. Rows with next to no filled states are left out.

| Binding energy (eV) | Cl s | Cl p | Cl d | Pd s | Pd p | Pd d | Pd f | At 1.5 keV | At 6 keV |
| --- | --- | --- | --- | --- | --- | --- | --- | --- | --- |
| -0.2 | 0.000 | 0.004 | 0.000 | 0.000 | 0.000 | 0.007 | 0.000 | 118 | 1.38 |
| 0.0 | 0.000 | 0.040 | 0.000 | 0.003 | 0.000 | 0.086 | 0.000 | 442 | 5.21 |
| 0.2 | 0.001 | 0.180 | 0.002 | 0.016 | 0.001 | 0.470 | 0.001 | 1080 | 12.7 |
| 0.4 | 0.001 | 0.336 | 0.004 | 0.037 | 0.002 | 1.047 | 0.002 | 1790 | 21.1 |
| 0.6 | 0.002 | 0.352 | 0.005 | 0.041 | 0.003 | 1.237 | 0.002 | 2140 | 25.3 |
| 0.8 | 0.002 | 0.278 | 0.005 | 0.033 | 0.004 | 1.087 | 0.002 | 2070 | 24.3 |
| 1.0 | 0.002 | 0.205 | 0.005 | 0.017 | 0.007 | 0.847 | 0.003 | 1860 | 21.6 |
| 1.2 | 0.002 | 0.222 | 0.008 | 0.005 | 0.012 | 0.836 | 0.004 | 1870 | 21.5 |
| 1.4 | 0.004 | 0.282 | 0.012 | 0.003 | 0.017 | 1.172 | 0.005 | 2020 | 23 |
| 1.6 | 0.003 | 0.239 | 0.012 | 0.002 | 0.014 | 1.159 | 0.004 | 1900 | 21.5 |
| 1.8 | 0.003 | 0.242 | 0.007 | 0.001 | 0.010 | 0.654 | 0.004 | 1430 | 16.2 |
| 2.0 | 0.002 | 0.351 | 0.004 | 0.001 | 0.009 | 0.315 | 0.005 | 985 | 11.2 |
| 2.2 | 0.003 | 0.477 | 0.003 | 0.002 | 0.010 | 0.264 | 0.006 | 765 | 8.76 |
| 2.4 | 0.003 | 0.475 | 0.003 | 0.002 | 0.010 | 0.231 | 0.007 | 668 | 7.72 |
| 2.6 | 0.003 | 0.392 | 0.002 | 0.002 | 0.011 | 0.182 | 0.006 | 608 | 7.11 |
| 2.8 | 0.003 | 0.401 | 0.003 | 0.002 | 0.015 | 0.200 | 0.007 | 582 | 6.93 |
| 3.0 | 0.003 | 0.390 | 0.003 | 0.001 | 0.019 | 0.192 | 0.006 | 564 | 6.88 |
| 3.2 | 0.004 | 0.411 | 0.003 | 0.002 | 0.025 | 0.157 | 0.007 | 537 | 6.73 |
| 3.4 | 0.005 | 0.380 | 0.003 | 0.003 | 0.026 | 0.136 | 0.006 | 529 | 6.77 |
| 3.6 | 0.007 | 0.392 | 0.003 | 0.003 | 0.024 | 0.167 | 0.004 | 576 | 7.44 |
| 3.8 | 0.010 | 0.502 | 0.004 | 0.004 | 0.033 | 0.203 | 0.004 | 657 | 8.55 |
| 4.0 | 0.011 | 0.554 | 0.004 | 0.005 | 0.038 | 0.228 | 0.004 | 709 | 9.24 |
| 4.2 | 0.009 | 0.471 | 0.004 | 0.007 | 0.031 | 0.230 | 0.004 | 699 | 9.08 |
| 4.4 | 0.007 | 0.379 | 0.004 | 0.009 | 0.020 | 0.223 | 0.003 | 662 | 8.62 |
| 4.6 | 0.009 | 0.364 | 0.004 | 0.015 | 0.017 | 0.213 | 0.002 | 650 | 8.6 |
| 4.8 | 0.011 | 0.394 | 0.004 | 0.021 | 0.017 | 0.227 | 0.002 | 679 | 9.16 |
| 5.0 | 0.012 | 0.443 | 0.005 | 0.029 | 0.015 | 0.253 | 0.002 | 725 | 9.87 |
| 5.2 | 0.010 | 0.449 | 0.005 | 0.032 | 0.014 | 0.266 | 0.002 | 750 | 10.1 |
| 5.4 | 0.006 | 0.385 | 0.005 | 0.025 | 0.012 | 0.280 | 0.002 | 743 | 9.86 |
| 5.6 | 0.003 | 0.348 | 0.005 | 0.025 | 0.008 | 0.290 | 0.001 | 699 | 9.27 |
| 5.8 | 0.002 | 0.320 | 0.004 | 0.037 | 0.005 | 0.240 | 0.001 | 592 | 8.13 |
| 6.0 | 0.001 | 0.250 | 0.003 | 0.040 | 0.003 | 0.156 | 0.000 | 413 | 5.98 |
| 6.2 | 0.000 | 0.093 | 0.001 | 0.019 | 0.001 | 0.046 | 0.000 | 214 | 3.27 |
| 6.4 | 0.000 | 0.018 | 0.000 | 0.004 | 0.000 | 0.007 | 0.000 | 75.9 | 1.23 |
| 6.6 | 0.000 | 0.001 | 0.000 | 0.000 | 0.000 | 0.000 | 0.000 | 18 | 0.307 |
| 15.0 | 0.014 | 0.000 | 0.000 | 0.000 | 0.000 | 0.000 | 0.000 | 241 | 8.48 |
| 15.2 | 0.298 | 0.001 | 0.000 | 0.000 | 0.006 | 0.010 | 0.001 | 765 | 26.9 |
| 15.4 | 1.237 | 0.004 | 0.000 | 0.002 | 0.025 | 0.036 | 0.006 | 1420 | 50.3 |
| 15.6 | 1.352 | 0.004 | 0.000 | 0.007 | 0.027 | 0.034 | 0.007 | 1670 | 59.2 |
| 15.8 | 0.918 | 0.004 | 0.000 | 0.017 | 0.014 | 0.022 | 0.003 | 1400 | 49.7 |
| 16.0 | 0.590 | 0.003 | 0.000 | 0.018 | 0.006 | 0.014 | 0.001 | 952 | 34 |
| 16.2 | 0.333 | 0.002 | 0.000 | 0.014 | 0.002 | 0.007 | 0.001 | 560 | 20.1 |
| 16.4 | 0.135 | 0.001 | 0.000 | 0.006 | 0.001 | 0.003 | 0.000 | 273 | 9.83 |
| 16.6 | 0.025 | 0.000 | 0.000 | 0.001 | 0.000 | 0.000 | 0.000 | 99.8 | 3.61 |
| 16.8 | 0.001 | 0.000 | 0.000 | 0.000 | 0.000 | 0.000 | 0.000 | 24.9 | 0.903 |

The peaks at 1.5 keV are below. A peak's place in LAK is the energy that has the same share of the electrons above it.

| Phase | Binding energy (eV) | In LAK (eV) | Height (b/eV per atom) | Made of |
| --- | --- | --- | --- | --- |
| PdCl2 | 0.7 ± <0.1 | 0.7 | 2150 | Pd d 91% |
| PdCl2 | 1.4 ± <0.1 | 1.4 | 2020 | Pd d 92% |
| PdCl2 | 5.3 ± 0.1 | 5.2 | 750 | Pd d 65%, Cl p 29% |
| PdCl2 | 15.6 ± 0.2 | 15.8 | 1670 | Cl s 95% |

## Tl2PdCl4, a competing phase

In r²SCAN, on a 7×4×4 mesh, the highest filled level is at 0.8924 eV. The settings and the last cycles are below, and then, as a sample of VASP's projections, those of the highest filled band at the first k-point. The atoms are 4 Cl, 1 Pd, 2 Tl, in that order.

```
ENCUT = 500
ISMEAR = 0
SIGMA = 0.03
METAGGA = R2SCAN
LORBIT = 1
RWIGS = 1.1 1.39 1.45

       N       E                     dE             d eps       ncg     rms          rms(c)
DAV:   8    -0.158793458791E+03   -0.74132E-05   -0.39608E-06  1664   0.225E-02    0.441E-03
DAV:   9    -0.158793459605E+03   -0.81407E-06   -0.40439E-06  1619   0.197E-02
   1 F= -.15879346E+03 E0= -.15879346E+03  d E =-.436922E-38

band    38 # energy    0.89235397 # occ.  2.00000000
ion      s     py     pz     px    dxy    dyz    dz2    dxz  x2-y2  fy3x2   fxyz   fyz2    fz3   fxz2   fzx2    fx3    tot
    1  0.000  0.045  0.000  0.045  0.000  0.000  0.000  0.000  0.000  0.000  0.000  0.000  0.000  0.000  0.000  0.000  0.091
    2  0.000  0.045  0.000  0.045  0.000  0.000  0.000  0.000  0.000  0.000  0.000  0.000  0.000  0.000  0.000  0.000  0.091
    3  0.000  0.045  0.000  0.045  0.000  0.000  0.000  0.000  0.000  0.000  0.000  0.000  0.000  0.000  0.000  0.000  0.091
    4  0.000  0.045  0.000  0.045  0.000  0.000  0.000  0.000  0.000  0.000  0.000  0.000  0.000  0.000  0.000  0.000  0.091
    5  0.000  0.000  0.000  0.000  0.000  0.000  0.000  0.000  0.206  0.000  0.000  0.000  0.000  0.000  0.000  0.000  0.206
    6  0.118  0.000  0.000  0.000  0.000  0.000  0.001  0.000  0.000  0.000  0.000  0.000  0.000  0.000  0.000  0.000  0.119
    7  0.118  0.000  0.000  0.000  0.000  0.000  0.001  0.000  0.000  0.000  0.000  0.000  0.000  0.000  0.000  0.000  0.119
tot    0.236  0.181  0.000  0.181  0.000  0.000  0.002  0.000  0.207  0.000  0.000  0.000  0.000  0.000  0.000  0.000  0.807
```

In LAK, on a 7×4×4 mesh, the highest filled level is at 0.8564 eV. The settings and the last cycles are below, and then, as a sample of VASP's projections, those of the highest filled band at the first k-point. The atoms are 4 Cl, 1 Pd, 2 Tl, in that order.

```
ENCUT = 500
ISMEAR = 0
SIGMA = 0.03
METAGGA = LAK
LORBIT = 1
RWIGS = 1.1 1.39 1.45

       N       E                     dE             d eps       ncg     rms          rms(c)
DAV:  10     0.132111625621E+03   -0.26277E-04   -0.37858E-05  2295   0.360E-02    0.939E-03
DAV:  11     0.132111623540E+03   -0.20817E-05   -0.39590E-06  1795   0.240E-02
   1 F= 0.13211162E+03 E0= 0.13211162E+03  d E =-.432801E-12

band    38 # energy    0.85642020 # occ.  2.00000000
ion      s     py     pz     px    dxy    dyz    dz2    dxz  x2-y2  fy3x2   fxyz   fyz2    fz3   fxz2   fzx2    fx3    tot
    1  0.000  0.045  0.000  0.045  0.000  0.000  0.000  0.000  0.000  0.000  0.000  0.000  0.000  0.000  0.000  0.000  0.091
    2  0.000  0.045  0.000  0.045  0.000  0.000  0.000  0.000  0.000  0.000  0.000  0.000  0.000  0.000  0.000  0.000  0.091
    3  0.000  0.045  0.000  0.045  0.000  0.000  0.000  0.000  0.000  0.000  0.000  0.000  0.000  0.000  0.000  0.000  0.091
    4  0.000  0.045  0.000  0.045  0.000  0.000  0.000  0.000  0.000  0.000  0.000  0.000  0.000  0.000  0.000  0.000  0.091
    5  0.000  0.000  0.000  0.000  0.000  0.000  0.000  0.000  0.193  0.000  0.000  0.000  0.000  0.000  0.000  0.000  0.193
    6  0.123  0.000  0.000  0.000  0.000  0.000  0.001  0.000  0.000  0.000  0.000  0.000  0.000  0.000  0.000  0.000  0.124
    7  0.123  0.000  0.000  0.000  0.000  0.000  0.001  0.000  0.000  0.000  0.000  0.000  0.000  0.000  0.000  0.000  0.124
tot    0.245  0.181  0.000  0.181  0.000  0.000  0.002  0.000  0.193  0.000  0.000  0.000  0.000  0.000  0.000  0.000  0.803
```

The filled states of r²SCAN, per eV and atom, summed from VASP's projections with a Gaussian of standard deviation 0.15 eV, and the two spectra in barns per eV and atom, are below. Rows with next to no filled states are left out.

| Binding energy (eV) | Cl s | Cl p | Cl d | Pd s | Pd p | Pd d | Pd f | Tl s | Tl p | Tl d | At 1.5 keV | At 6 keV |
| --- | --- | --- | --- | --- | --- | --- | --- | --- | --- | --- | --- | --- |
| -0.2 | 0.000 | 0.001 | 0.000 | 0.000 | 0.000 | 0.001 | 0.000 | 0.001 | 0.000 | 0.000 | 9.74 | 0.234 |
| 0.0 | 0.000 | 0.005 | 0.000 | 0.000 | 0.000 | 0.004 | 0.000 | 0.003 | 0.000 | 0.000 | 45.5 | 0.969 |
| 0.2 | 0.000 | 0.028 | 0.000 | 0.000 | 0.000 | 0.022 | 0.000 | 0.015 | 0.000 | 0.000 | 174 | 3.25 |
| 0.4 | 0.000 | 0.107 | 0.001 | 0.001 | 0.000 | 0.113 | 0.000 | 0.044 | 0.001 | 0.001 | 502 | 8.36 |
| 0.6 | 0.001 | 0.280 | 0.003 | 0.007 | 0.000 | 0.454 | 0.000 | 0.083 | 0.003 | 0.002 | 1010 | 15.5 |
| 0.8 | 0.001 | 0.377 | 0.005 | 0.014 | 0.001 | 0.823 | 0.000 | 0.088 | 0.006 | 0.003 | 1410 | 20.4 |
| 1.0 | 0.001 | 0.269 | 0.004 | 0.014 | 0.001 | 0.738 | 0.000 | 0.052 | 0.007 | 0.003 | 1410 | 20 |
| 1.2 | 0.001 | 0.182 | 0.003 | 0.013 | 0.001 | 0.516 | 0.001 | 0.045 | 0.005 | 0.002 | 1150 | 16.8 |
| 1.4 | 0.001 | 0.200 | 0.002 | 0.011 | 0.001 | 0.346 | 0.001 | 0.065 | 0.004 | 0.002 | 886 | 14.2 |
| 1.6 | 0.001 | 0.378 | 0.002 | 0.004 | 0.002 | 0.231 | 0.002 | 0.086 | 0.005 | 0.003 | 722 | 12.7 |
| 1.8 | 0.001 | 0.516 | 0.002 | 0.001 | 0.003 | 0.137 | 0.003 | 0.070 | 0.005 | 0.005 | 621 | 11.4 |
| 2.0 | 0.001 | 0.610 | 0.001 | 0.000 | 0.006 | 0.078 | 0.005 | 0.055 | 0.006 | 0.006 | 549 | 10.1 |
| 2.2 | 0.001 | 0.551 | 0.001 | 0.000 | 0.005 | 0.079 | 0.005 | 0.055 | 0.007 | 0.005 | 483 | 8.96 |
| 2.4 | 0.001 | 0.414 | 0.001 | 0.000 | 0.004 | 0.059 | 0.004 | 0.041 | 0.007 | 0.004 | 421 | 7.86 |
| 2.6 | 0.001 | 0.387 | 0.001 | 0.000 | 0.006 | 0.051 | 0.003 | 0.029 | 0.007 | 0.005 | 410 | 7.64 |
| 2.8 | 0.001 | 0.393 | 0.002 | 0.000 | 0.009 | 0.090 | 0.004 | 0.049 | 0.008 | 0.004 | 484 | 8.9 |
| 3.0 | 0.001 | 0.415 | 0.003 | 0.000 | 0.015 | 0.176 | 0.004 | 0.064 | 0.007 | 0.004 | 615 | 10.7 |
| 3.2 | 0.003 | 0.580 | 0.003 | 0.000 | 0.027 | 0.231 | 0.004 | 0.036 | 0.007 | 0.006 | 710 | 11.7 |
| 3.4 | 0.005 | 0.657 | 0.003 | 0.000 | 0.038 | 0.163 | 0.003 | 0.026 | 0.009 | 0.007 | 695 | 11.3 |
| 3.6 | 0.005 | 0.608 | 0.002 | 0.000 | 0.037 | 0.104 | 0.003 | 0.025 | 0.011 | 0.006 | 588 | 9.85 |
| 3.8 | 0.004 | 0.404 | 0.002 | 0.000 | 0.021 | 0.090 | 0.001 | 0.025 | 0.010 | 0.004 | 445 | 7.83 |
| 4.0 | 0.002 | 0.186 | 0.001 | 0.000 | 0.007 | 0.072 | 0.000 | 0.030 | 0.005 | 0.001 | 319 | 6.17 |
| 4.2 | 0.002 | 0.100 | 0.001 | 0.001 | 0.001 | 0.058 | 0.000 | 0.036 | 0.003 | 0.001 | 268 | 5.96 |
| 4.4 | 0.006 | 0.144 | 0.001 | 0.008 | 0.001 | 0.073 | 0.000 | 0.058 | 0.003 | 0.002 | 324 | 7.71 |
| 4.6 | 0.013 | 0.230 | 0.002 | 0.027 | 0.001 | 0.096 | 0.000 | 0.057 | 0.002 | 0.002 | 498 | 11.6 |
| 4.8 | 0.019 | 0.408 | 0.005 | 0.038 | 0.001 | 0.233 | 0.000 | 0.119 | 0.002 | 0.003 | 743 | 17.1 |
| 5.0 | 0.017 | 0.510 | 0.007 | 0.027 | 0.001 | 0.357 | 0.000 | 0.211 | 0.003 | 0.004 | 846 | 20 |
| 5.2 | 0.008 | 0.322 | 0.004 | 0.019 | 0.001 | 0.197 | 0.000 | 0.161 | 0.002 | 0.003 | 663 | 16.6 |
| 5.4 | 0.002 | 0.119 | 0.001 | 0.006 | 0.000 | 0.052 | 0.000 | 0.088 | 0.001 | 0.002 | 368 | 10.3 |
| 5.6 | 0.001 | 0.058 | 0.000 | 0.001 | 0.000 | 0.022 | 0.000 | 0.053 | 0.001 | 0.001 | 175 | 5.74 |
| 5.8 | 0.001 | 0.040 | 0.000 | 0.000 | 0.000 | 0.014 | 0.000 | 0.040 | 0.001 | 0.001 | 91 | 3.35 |
| 6.0 | 0.000 | 0.021 | 0.000 | 0.000 | 0.000 | 0.007 | 0.000 | 0.022 | 0.000 | 0.001 | 48.7 | 1.88 |
| 6.2 | 0.000 | 0.006 | 0.000 | 0.000 | 0.000 | 0.002 | 0.000 | 0.006 | 0.000 | 0.000 | 21.2 | 0.837 |
| 6.4 | 0.000 | 0.001 | 0.000 | 0.000 | 0.000 | 0.000 | 0.000 | 0.001 | 0.000 | 0.000 | 6.49 | 0.259 |
| 9.6 | 0.000 | 0.000 | 0.000 | 0.000 | 0.000 | 0.000 | 0.000 | 0.000 | 0.000 | 0.004 | 1070 | 41.4 |
| 9.8 | 0.001 | 0.000 | 0.000 | 0.000 | 0.000 | 0.000 | 0.000 | 0.000 | 0.000 | 0.286 | 4700 | 182 |
| 10.0 | 0.005 | 0.004 | 0.000 | 0.000 | 0.000 | 0.000 | 0.000 | 0.000 | 0.000 | 3.374 | 11200 | 435 |
| 10.2 | 0.009 | 0.009 | 0.000 | 0.000 | 0.000 | 0.001 | 0.000 | 0.000 | 0.000 | 7.080 | 14600 | 566 |
| 10.4 | 0.003 | 0.004 | 0.000 | 0.000 | 0.000 | 0.000 | 0.000 | 0.000 | 0.000 | 2.650 | 10300 | 400 |
| 10.6 | 0.000 | 0.000 | 0.000 | 0.000 | 0.000 | 0.000 | 0.000 | 0.000 | 0.000 | 0.177 | 3960 | 154 |
| 10.8 | 0.000 | 0.000 | 0.000 | 0.000 | 0.000 | 0.000 | 0.000 | 0.000 | 0.000 | 0.002 | 828 | 32.1 |
| 14.6 | 0.003 | 0.000 | 0.000 | 0.000 | 0.000 | 0.000 | 0.000 | 0.000 | 0.000 | 0.000 | 134 | 4.74 |
| 14.8 | 0.108 | 0.000 | 0.000 | 0.000 | 0.001 | 0.003 | 0.000 | 0.000 | 0.000 | 0.000 | 535 | 19 |
| 15.0 | 0.897 | 0.001 | 0.000 | 0.000 | 0.009 | 0.017 | 0.002 | 0.000 | 0.000 | 0.003 | 1210 | 43 |
| 15.2 | 1.578 | 0.002 | 0.000 | 0.001 | 0.019 | 0.021 | 0.004 | 0.001 | 0.001 | 0.005 | 1580 | 56.3 |
| 15.4 | 0.765 | 0.002 | 0.000 | 0.006 | 0.008 | 0.008 | 0.002 | 0.001 | 0.001 | 0.002 | 1320 | 47.3 |
| 15.6 | 0.558 | 0.003 | 0.000 | 0.015 | 0.001 | 0.007 | 0.000 | 0.001 | 0.001 | 0.001 | 846 | 30.4 |
| 15.8 | 0.263 | 0.001 | 0.000 | 0.008 | 0.000 | 0.004 | 0.000 | 0.001 | 0.000 | 0.000 | 447 | 16.1 |
| 16.0 | 0.026 | 0.000 | 0.000 | 0.001 | 0.000 | 0.000 | 0.000 | 0.000 | 0.000 | 0.000 | 167 | 6.05 |
| 16.2 | 0.001 | 0.000 | 0.000 | 0.000 | 0.000 | 0.000 | 0.000 | 0.000 | 0.000 | 0.000 | 38 | 1.37 |

The peaks at 1.5 keV are below. A peak's place in LAK is the energy that has the same share of the electrons above it.

| Phase | Binding energy (eV) | In LAK (eV) | Height (b/eV per atom) | Made of |
| --- | --- | --- | --- | --- |
| Tl2PdCl4 | 0.9 ± <0.1 | 0.9 | 1460 | Pd d 84%, Cl p 11% |
| Tl2PdCl4 | 3.3 ± 0.1 | 3.2 | 717 | Pd d 45%, Cl p 42% |
| Tl2PdCl4 | 5.0 ± 0.1 | 4.9 | 846 | Pd d 54%, Cl p 25%, Tl s 15% |
| Tl2PdCl4 | 10.2 ± 0.1 | 10.1 | 14600 | Tl d 100% |
| Tl2PdCl4 | 15.2 ± 0.2 | 15.4 | 1580 | Cl s 97% |

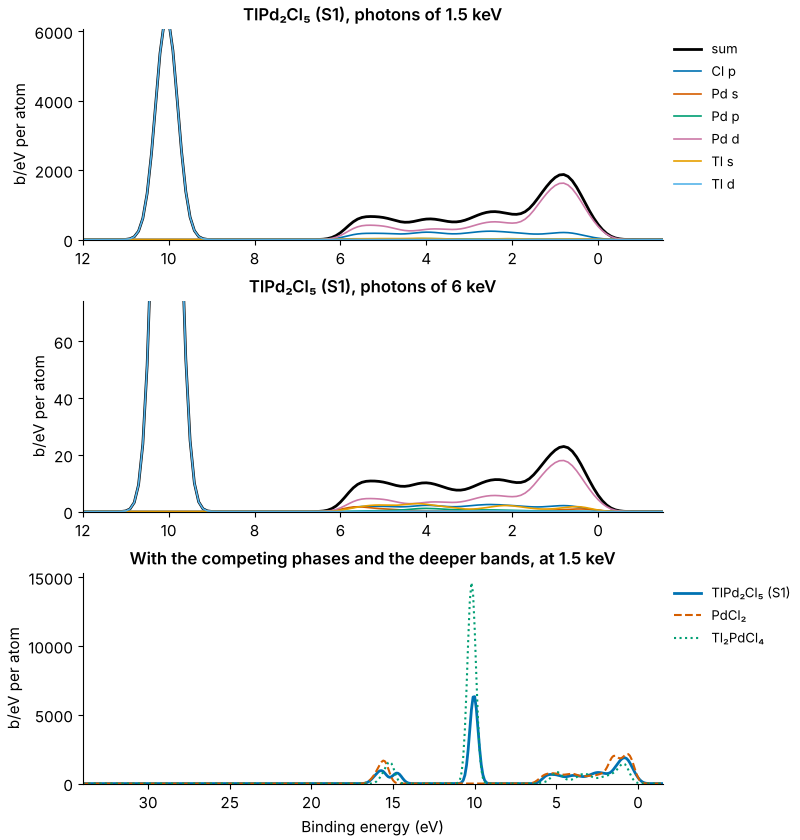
The valence photoemission of TlPd2Cl5 (S1) in r²SCAN without spin–orbit coupling, by orbital at two photon energies, and beside its competing phases. Each crystal's energies are counted from its own valence top, or Fermi level if it has no gap, and lines are drawn 0.6 eV wide. The first two panels are scaled to the upper band, so a deeper peak may run off them.

## Wall times

Each is the whole time from the start to the converged result. Like runs can differ several times over from one machine to another.

```
VASP, r²SCAN, valence states, TlPd2Cl5 (S1), 16 atoms, 500 eV, 4×4×3 k-points: 5.3 min on 16 virtual CPU cores (AMD EPYC)
VASP, LAK, valence states, TlPd2Cl5 (S1), 16 atoms, 500 eV, 4×4×3 k-points: 3.4 min on 16 virtual CPU cores (Intel(R) Xeon(R) Processor)
VASP, r²SCAN, valence states, PdCl2, 6 atoms, 500 eV, 7×5×5 k-points: 0.67 min on 16 virtual CPU cores (AMD EPYC)
VASP, LAK, valence states, PdCl2, 6 atoms, 500 eV, 7×5×5 k-points: 0.60 min on 16 virtual CPU cores (AMD EPYC)
VASP, r²SCAN, valence states, Tl2PdCl4, 7 atoms, 500 eV, 7×4×4 k-points: 0.45 min on 16 virtual CPU cores (AMD EPYC)
VASP, LAK, valence states, Tl2PdCl4, 7 atoms, 500 eV, 7×4×4 k-points: 0.90 min on 16 virtual CPU cores (AMD EPYC)
```
